# Infrared spectrum and reflectivity: BeCr2Pt2F12, polymorph S10

The nominal charges in BeCr2Pt2F12 are Be +2, Cr +3, Pt +2 and F -1.

## The lines

A vibration absorbs infrared light if it moves charge. Its dipole p is the sum over the atoms of the Born charge times the mass-weighted eigenvector over the root of the mass. The modes are from r²SCAN+rVV10 with a Hubbard U of 3.2 eV on Cr and 3.31 eV on Pt and the Born charges from HSE06, both in our DFT code. A line's strength, averaged over directions, is 974.88 |p|² in km/mol of cells, with p in e/√amu. For the strongest, at 552 cm⁻¹ (A), that is 974.88 × 2.02170 = 1970.9 km/mol, or 985.5 for each of the cell's 2 formula units.

The log of the vibrations tells of the spins and the U.

| cm⁻¹ | µm | Symmetry | Strength (km/mol per formula unit) | Share of all (%) | Share along x, y, z (%) | Kinetic energy and motion |
| --- | --- | --- | --- | --- | --- | --- |
| 33.4 | 299.5 | A | 0.425 | 0.0 | 82 14 4 | F 50%, Pt 27%, Cr 18% |
| 42.2 | 237.0 | A | 0.388 | 0.0 | 85 11 4 | Pt 57%, F 28% |
| 48.1 | 208.0 | A | 1.13 | 0.0 | 100 0 0 | Pt 47%, F 35%, Cr 18% |
| 62.1 | 161.2 | A | 2.36 | 0.0 | 98 1 1 | F 49%, Cr 28%, Pt 20% |
| 72.9 | 137.1 | A | 1.45 | 0.0 | 2 0 98 | Pt 65%, F 28% |
| 74.8 | 133.7 | A | 1.37 | 0.0 | 96 2 2 | F 50%, Cr 26%, Pt 23% |
| 86.9 | 115.1 | A | 5.49 | 0.1 | 94 0 6 | F 55%, Pt 24%, Cr 20% |
| 99.6 | 100.4 | A | 2.06 | 0.0 | 97 0 2 | F 58%, Cr 25%, Pt 16% |
| 102.3 | 97.7 | A | 6.13 | 0.1 | 87 0 13 | Pt 54%, F 43% |
| 109.8 | 91.1 | A | 0.636 | 0.0 | 87 5 8 | F 69%, Pt 17% |
| 111.9 | 89.4 | A | 0.892 | 0.0 | 91 7 2 | F 76%, Pt 17% |
| 128.4 | 77.9 | A | 5.41 | 0.1 | 76 0 23 | F 85% |
| 129.5 | 77.2 | A | 3.66 | 0.0 | 62 4 34 | F 70%, Pt 20% |
| 133.4 | 75.0 | A | 1.87 | 0.0 | 12 1 87 | F 67%, Pt 24% |
| 138.9 | 72.0 | A | 4.78 | 0.1 | 59 0 41 | F 84% |
| 144.5 | 69.2 | A | 0.936 | 0.0 | 1 92 8 | F 80% |
| 149.7 | 66.8 | A | 1.89 | 0.0 | 14 11 75 | F 64%, Pt 24% |
| 156.2 | 64.0 | A | 3.68 | 0.0 | 1 91 8 | F 70%, Pt 25% |
| 161.4 | 61.9 | A | 0.595 | 0.0 | 36 56 8 | F 75%, Pt 19% |
| 163.5 | 61.2 | A | 2.85 | 0.0 | 81 19 0 | F 73%, Pt 23% |
| 169.6 | 59.0 | A | 3.26 | 0.0 | 40 43 16 | F 53%, Pt 39% |
| 177.1 | 56.5 | A | 6.48 | 0.1 | 42 58 0 | F 77%, Pt 20% |
| 179.4 | 55.7 | A | 9.22 | 0.1 | 2 97 1 | F 72%, Pt 24% |
| 185.0 | 54.0 | A | 11.7 | 0.1 | 3 97 0 | F 53%, Pt 42% |
| 191.3 | 52.3 | A | 2.43 | 0.0 | 79 15 6 | F 64%, Pt 29% |
| 197.4 | 50.7 | A | 1.62 | 0.0 | 33 67 1 | F 71%, Pt 21% |
| 205.9 | 48.6 | A | 1.65 | 0.0 | 98 1 1 | F 70%, Pt 26% |
| 208.3 | 48.0 | A | 4.56 | 0.1 | 9 3 88 | Pt 54%, F 44% |
| 218.1 | 45.9 | A | 7.02 | 0.1 | 93 5 2 | F 77% |
| 222.9 | 44.9 | A | 37.1 | 0.5 | 89 4 7 | F 80% |
| 229.2 | 43.6 | A | 13.0 | 0.2 | 33 17 50 | F 69%, Cr 19% |
| 231.6 | 43.2 | A | 13.9 | 0.2 | 51 32 17 | F 73%, Pt 15% |
| 234.3 | 42.7 | A | 23.5 | 0.3 | 1 63 36 | F 73%, Cr 18% |
| 239.3 | 41.8 | A | 5.27 | 0.1 | 73 27 0 | F 67%, Cr 23% |
| 243.9 | 41.0 | A | 4.70 | 0.1 | 21 2 77 | F 87% |
| 244.7 | 40.9 | A | 26.9 | 0.3 | 27 23 49 | F 80% |
| 246.2 | 40.6 | A | 11.1 | 0.1 | 4 16 79 | F 85% |
| 248.5 | 40.2 | A | 9.93 | 0.1 | 19 8 73 | F 81% |
| 250.7 | 39.9 | A | 0.217 | 0.0 | 88 5 7 | F 74%, Cr 17% |
| 254.1 | 39.4 | A | 21.4 | 0.3 | 100 0 0 | F 82% |
| 260.2 | 38.4 | A | 16.7 | 0.2 | 73 13 14 | F 80% |
| 265.9 | 37.6 | A | 25.1 | 0.3 | 64 29 8 | F 78%, Cr 17% |
| 268.6 | 37.2 | A | 5.92 | 0.1 | 24 73 3 | F 90% |
| 271.3 | 36.9 | A | 8.05 | 0.1 | 68 17 15 | F 79%, Cr 18% |
| 275.7 | 36.3 | A | 16.9 | 0.2 | 12 3 84 | F 84% |
| 282.2 | 35.4 | A | 26.2 | 0.3 | 2 97 1 | F 76%, Cr 21% |
| 290.8 | 34.4 | A | 16.8 | 0.2 | 77 2 21 | F 79%, Pt 18% |
| 294.7 | 33.9 | A | 32.1 | 0.4 | 1 98 0 | F 86% |
| 301.0 | 33.2 | A | 9.27 | 0.1 | 67 11 22 | F 95% |
| 306.4 | 32.6 | A | 7.91 | 0.1 | 44 56 1 | F 97% |
| 314.1 | 31.8 | A | 2.44 | 0.0 | 38 3 59 | F 90% |
| 323.1 | 30.9 | A | 77.9 | 1.0 | 0 0 99 | F 95% |
| 332.5 | 30.1 | A | 20.4 | 0.3 | 19 19 62 | F 94% |
| 337.5 | 29.6 | A | 26.6 | 0.3 | 30 1 69 | F 92% |
| 342.5 | 29.2 | A | 60.6 | 0.8 | 100 0 0 | F 90% |
| 346.2 | 28.9 | A | 70.5 | 0.9 | 96 2 1 | F 92% |
| 351.0 | 28.5 | A | 53.6 | 0.7 | 83 17 1 | F 83% |
| 358.0 | 27.9 | A | 12.8 | 0.2 | 2 89 9 | F 91% |
| 368.1 | 27.2 | A | 42.3 | 0.5 | 10 14 77 | F 78%, Cr 20% |
| 370.5 | 27.0 | A | 42.5 | 0.5 | 33 59 8 | F 74%, Cr 22% |
| 391.3 | 25.6 | A | 102 | 1.3 | 78 20 2 | F 80%, Cr 17% |
| 394.0 | 25.4 | A | 143 | 1.8 | 99 0 0 | F 69%, Cr 29% |
| 400.1 | 25.0 | A | 112 | 1.4 | 99 0 1 | F 69%, Cr 21% |
| 407.9 | 24.5 | A | 25.1 | 0.3 | 95 2 4 | F 77% |
| 413.6 | 24.2 | A | 22.1 | 0.3 | 70 30 1 | F 55%, Cr 42% |
| 418.4 | 23.9 | A | 4.11 | 0.1 | 3 17 80 | F 78%, Cr 17% |
| 433.8 | 23.1 | A | 1.69 | 0.0 | 40 38 22 | F 63%, Cr 34% |
| 452.7 | 22.1 | A | 280 | 3.5 | 76 1 22 | F 64%, Cr 32% |
| 465.5 | 21.5 | A | 224 | 2.8 | 71 0 29 | F 69%, Cr 25% |
| 476.7 | 21.0 | A | 121 | 1.5 | 72 4 23 | F 77%, Cr 20% |
| 478.6 | 20.9 | A | 15.5 | 0.2 | 7 91 2 | F 93% |
| 493.0 | 20.3 | A | 113 | 1.4 | 23 77 1 | F 75%, Cr 18% |
| 493.5 | 20.3 | A | 1.76 | 0.0 | 23 46 31 | F 72%, Cr 17% |
| 501.9 | 19.9 | A | 94.2 | 1.2 | 83 0 17 | F 69%, Cr 22% |
| 505.3 | 19.8 | A | 166 | 2.1 | 97 1 2 | F 85% |
| 507.9 | 19.7 | A | 169 | 2.1 | 87 11 2 | F 79%, Cr 18% |
| 508.2 | 19.7 | A | 120 | 1.5 | 72 27 0 | F 83%, Cr 17% |
| 512.7 | 19.5 | A | 193 | 2.4 | 18 57 24 | F 84% |
| 517.3 | 19.3 | A | 283 | 3.6 | 27 70 3 | F 77%, Cr 23% |
| 519.1 | 19.3 | A | 262 | 3.3 | 77 11 12 | F 71%, Cr 27% |
| 521.8 | 19.2 | A | 509 | 6.4 | 11 77 12 | F 78%, Cr 22% |
| 532.1 | 18.8 | A | 99.6 | 1.3 | 0 100 0 | F 95% |
| 537.7 | 18.6 | A | 560 | 7.1 | 2 0 98 | F 75%, Cr 19% |
| 542.3 | 18.4 | A | 40.7 | 0.5 | 94 1 5 | F 82% |
| 552.0 | 18.1 | A | 985 | 12.5 | 23 0 77 | F 69%, Cr 22% |
| 603.4 | 16.6 | A | 288 | 3.6 | 0 100 0 | F 94% |
| 604.2 | 16.6 | A | 25.0 | 0.3 | 97 2 1 | F 80% |
| 606.6 | 16.5 | A | 61.3 | 0.8 | 58 15 27 | F 94% |
| 609.7 | 16.4 | A | 2.56 | 0.0 | 70 15 15 | F 89% |
| 618.9 | 16.2 | A | 105 | 1.3 | 1 0 99 | F 87% |
| 628.1 | 15.9 | A | 31.5 | 0.4 | 2 21 77 | F 91% |
| 657.5 | 15.2 | A | 72.6 | 0.9 | 30 67 3 | F 85% |
| 663.3 | 15.1 | A | 49.9 | 0.6 | 22 78 0 | F 72%, Cr 24% |
| 772.7 | 12.9 | A | 153 | 1.9 | 100 0 0 | Be 68%, F 32%; stretches Be–F |
| 781.4 | 12.8 | A | 218 | 2.8 | 95 5 0 | Be 66%, F 34%; stretches Be–F |
| 795.1 | 12.6 | A | 451 | 5.7 | 0 100 0 | Be 67%, F 33%; stretches Be–F |
| 842.5 | 11.9 | A | 17.4 | 0.2 | 99 0 1 | Be 86%; stretches Be–F |
| 852.2 | 11.7 | A | 71.4 | 0.9 | 84 1 15 | Be 78%, F 22%; stretches Be–F |
| 919.0 | 10.9 | A | 875 | 11.1 | 0 0 100 | Be 73%, F 26%; stretches Be–F |

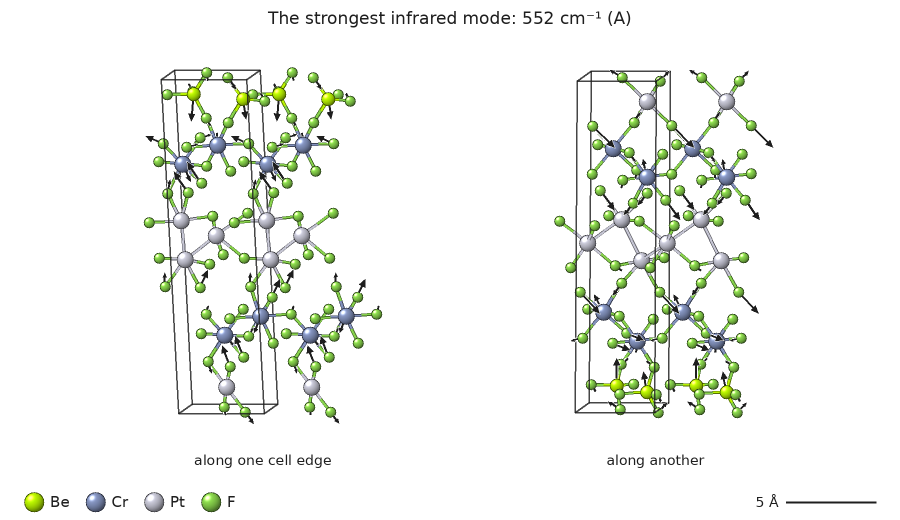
The strongest infrared mode of polymorph S10 of BeCr2Pt2F12, at 552 cm⁻¹ (A). Its kinetic energy and motion: F 69%, Cr 22%. The arrows give the atoms' displacements, much enlarged and seen along two edges of the cell. Those under 15% of the largest are left out.

## The spectrum

A line's oscillator tensor is S(αβ) = 4π(e²/4πε₀) p(α) p(β)/V, with e²/4πε₀ = 14.400 eV Å and V = 405.14 Å³, times 521.47² to put it in cm⁻². With ε∞, from the permittivity's run, in the last row:

| cm⁻¹ | S xx | yy | zz | yz | xz | xy |
| --- | --- | --- | --- | --- | --- | --- |
| 33.4 | 86 | 15 | 5 | 8 | -20 | -36 |
| 42.2 | 82 | 11 | 4 | -7 | -18 | 30 |
| 48.1 | 281 | 0 | 0 | 0 | -11 | -3 |
| 62.1 | 576 | 8 | 4 | 6 | 49 | 66 |
| 72.9 | 7 | 0 | 354 | -8 | -51 | 1 |
| 74.8 | 328 | 7 | 6 | 7 | -45 | -49 |
| 86.9 | 1292 | 0 | 76 | 1 | 314 | 3 |
| 99.6 | 498 | 2 | 11 | -5 | -75 | 35 |
| 102.3 | 1328 | 4 | 196 | -26 | -510 | 68 |
| 109.8 | 137 | 7 | 13 | 10 | 43 | 32 |
| 111.9 | 201 | 16 | 5 | -9 | 32 | -56 |
| 128.4 | 1031 | 1 | 316 | -13 | 571 | -23 |
| 129.5 | 563 | 34 | 314 | 103 | -420 | -138 |
| 133.4 | 55 | 6 | 406 | 49 | 149 | 18 |
| 138.9 | 704 | 3 | 484 | 36 | -584 | -43 |
| 144.5 | 2 | 214 | 18 | -61 | 6 | -21 |
| 149.7 | 66 | 52 | 352 | -136 | 153 | -59 |
| 156.2 | 12 | 830 | 74 | -248 | -30 | 100 |
| 161.4 | 53 | 84 | 12 | -32 | -25 | 66 |
| 163.5 | 572 | 137 | 1 | 14 | -28 | -280 |
| 169.6 | 329 | 350 | 134 | 217 | 210 | 339 |
| 177.1 | 674 | 939 | 2 | -47 | 40 | -795 |
| 179.4 | 43 | 2236 | 19 | 205 | -28 | -309 |
| 185.0 | 74 | 2828 | 1 | -63 | -10 | 456 |
| 191.3 | 477 | 91 | 37 | 58 | -134 | -209 |
| 197.4 | 132 | 270 | 2 | 26 | 18 | 189 |
| 205.9 | 404 | 4 | 3 | 3 | 34 | 39 |
| 208.3 | 105 | 30 | 1000 | -174 | -324 | 56 |
| 218.1 | 1625 | 82 | 43 | 59 | 263 | 365 |
| 222.9 | 8257 | 387 | 605 | 484 | -2236 | -1787 |
| 229.2 | 1074 | 554 | 1601 | 941 | 1311 | 771 |
| 231.6 | 1755 | 1103 | 604 | 816 | 1030 | 1391 |
| 234.3 | 62 | 3697 | 2101 | -2787 | 361 | -479 |
| 239.3 | 960 | 353 | 0 | -4 | 7 | -582 |
| 243.9 | 251 | 23 | 896 | -144 | -475 | 76 |
| 244.7 | 1843 | 1574 | 3293 | 2277 | -2464 | -1703 |
| 246.2 | 121 | 456 | 2192 | -1000 | -516 | 235 |
| 248.5 | 464 | 195 | 1816 | 595 | -918 | -301 |
| 250.7 | 47 | 3 | 4 | -3 | 14 | -11 |
| 254.1 | 5320 | 6 | 12 | 8 | -257 | -173 |
| 260.2 | 3031 | 553 | 582 | -567 | -1329 | 1295 |
| 265.9 | 3969 | 1807 | 473 | 925 | 1370 | 2678 |
| 268.6 | 355 | 1080 | 40 | -209 | 120 | -619 |
| 271.3 | 1373 | 333 | 301 | 316 | 642 | 676 |
| 275.7 | 523 | 145 | 3538 | -716 | 1360 | -275 |
| 282.2 | 132 | 6313 | 80 | -710 | 103 | -914 |
| 290.8 | 3217 | 83 | 890 | 271 | -1692 | -516 |
| 294.7 | 88 | 7889 | 33 | -510 | -54 | 833 |
| 301.0 | 1553 | 247 | 511 | 355 | 891 | 619 |
| 306.4 | 862 | 1098 | 11 | -112 | 99 | -973 |
| 314.1 | 234 | 16 | 358 | -75 | -289 | 60 |
| 323.1 | 67 | 51 | 19281 | -987 | -1137 | 58 |
| 332.5 | 954 | 989 | 3138 | 1762 | 1730 | 972 |
| 337.5 | 1975 | 54 | 4589 | -496 | -3011 | 325 |
| 342.5 | 15082 | 9 | 9 | -9 | 361 | -375 |
| 346.2 | 16887 | 434 | 248 | -328 | -2047 | 2708 |
| 351.0 | 11033 | 2238 | 78 | 418 | 928 | 4969 |
| 358.0 | 66 | 2842 | 271 | -877 | 133 | -432 |
| 368.1 | 1040 | 1431 | 8058 | -3396 | 2895 | -1220 |
| 370.5 | 3494 | 6290 | 815 | 2264 | -1687 | -4688 |
| 391.3 | 19932 | 5049 | 553 | 1671 | -3320 | -10031 |
| 394.0 | 35357 | 24 | 170 | -64 | -2449 | 921 |
| 400.1 | 27659 | 17 | 164 | 53 | -2128 | -691 |
| 407.9 | 5904 | 110 | 228 | 159 | 1160 | 807 |
| 413.6 | 3828 | 1623 | 48 | -280 | -431 | 2492 |
| 418.4 | 30 | 171 | 824 | 376 | 156 | 71 |
| 433.8 | 170 | 160 | 91 | 121 | 125 | 165 |
| 452.7 | 53349 | 808 | 15669 | -3558 | -28912 | 6566 |
| 465.5 | 39879 | 2 | 15981 | 187 | -25245 | -295 |
| 476.7 | 21831 | 1328 | 6954 | -3039 | -12321 | 5385 |
| 478.6 | 252 | 3519 | 89 | 560 | -150 | -942 |
| 493.0 | 6357 | 21713 | 153 | 1825 | -988 | -11749 |
| 493.5 | 100 | 203 | 135 | 166 | -116 | -142 |
| 501.9 | 19475 | 11 | 3973 | -212 | -8797 | 470 |
| 505.3 | 39990 | 333 | 1000 | 577 | -6322 | -3649 |
| 507.9 | 36453 | 4686 | 1001 | -2166 | 6042 | -13070 |
| 508.2 | 21675 | 8140 | 136 | -1052 | -1717 | 13283 |
| 512.7 | 8908 | 27451 | 11796 | 17995 | -10251 | -15638 |
| 517.3 | 19151 | 49163 | 2325 | 10692 | -6673 | -30684 |
| 519.1 | 50063 | 7061 | 8091 | 7558 | 20126 | 18801 |
| 521.8 | 13879 | 97224 | 15732 | -39109 | -14777 | 36734 |
| 532.1 | 4 | 24789 | 16 | -631 | -8 | 297 |
| 537.7 | 3472 | 9 | 136002 | 1078 | 21731 | 172 |
| 542.3 | 9574 | 70 | 510 | 189 | -2209 | -817 |
| 552.0 | 56281 | 0 | 189267 | 156 | 103209 | 85 |
| 603.4 | 75 | 71682 | 63 | 2124 | -69 | -2324 |
| 604.2 | 6068 | 106 | 50 | 73 | 553 | 801 |
| 606.6 | 8880 | 2301 | 4088 | -3067 | -6025 | 4520 |
| 609.7 | 447 | 95 | 96 | 96 | 207 | 207 |
| 618.9 | 205 | 21 | 25841 | 741 | 2300 | 66 |
| 628.1 | 147 | 1673 | 6035 | 3177 | -941 | -495 |
| 657.5 | 5449 | 12093 | 554 | -2589 | -1738 | 8118 |
| 663.3 | 2694 | 9722 | 8 | -277 | -146 | 5118 |
| 772.7 | 37974 | 78 | 54 | -65 | 1429 | -1720 |
| 781.4 | 51691 | 2499 | 126 | -561 | -2550 | 11366 |
| 795.1 | 2 | 112254 | 3 | 558 | 2 | 437 |
| 842.5 | 4312 | 0 | 24 | 2 | 321 | 27 |
| 852.2 | 14971 | 179 | 2637 | 688 | -6284 | -1639 |
| 919.0 | 50 | 248 | 217796 | -7355 | 3286 | -111 |
| ε∞ | 3.840 | 3.179 | 2.976 | -0.021 | -0.026 | 0.017 |

Each line is a damped oscillator, which adds S/(ω₀² − ω² − iγω) to ε∞. A harmonic calculation gives no γ, so for drawing and tabulating the curves it is set to 3 cm⁻¹ plus 2% of ω₀, which is a setting and not a result. The peaks' heights rest on that, and their areas don't. With the complex index N = √ε, the reflectivity at normal incidence is |(N − 1)/(N + 1)|² and the absorption coefficient is 4πω Im N, with ω in cm⁻¹. Where a line is strong enough for its longitudinal frequency to lie well above it compared with the damping, the real part of the permittivity along its polarisation is negative over much of the range between the two, so light of that polarisation is strongly reflected there (a reststrahlen band), with a peak reflectivity that depends on the assumed damping. The permittivity has off-diagonal entries, which mix the polarisations, so these curves from its diagonal are approximate.

| cm⁻¹ | ε xx (real, imaginary) | ε yy (real, imaginary) | ε zz (real, imaginary) | Reflectivity along x, y, z (%) | Mean absorption (cm⁻¹) |
| --- | --- | --- | --- | --- | --- |
| 15 | 8.41, 0.02 | 5.39, 0.00 | 5.68, 0.00 | 23.7 15.8 16.7 | 0.365 |
| 30 | 8.84, 0.22 | 5.45, 0.04 | 5.72, 0.02 | 24.7 16.0 16.8 | 6.06 |
| 45 | 8.87, 0.68 | 5.36, 0.03 | 5.74, 0.03 | 24.8 15.7 16.9 | 24.0 |
| 60 | 9.29, 1.28 | 5.44, 0.03 | 5.90, 0.06 | 25.9 16.0 17.4 | 57.1 |
| 75 | 8.30, 1.23 | 5.47, 0.04 | 5.25, 0.62 | 23.8 16.1 15.6 | 112 |
| 90 | 6.95, 1.40 | 5.55, 0.02 | 5.65, 0.13 | 20.8 16.3 16.6 | 112 |
| 105 | 6.15, 1.62 | 5.65, 0.04 | 5.64, 0.24 | 19.1 16.6 16.6 | 169 |
| 120 | 7.79, 0.41 | 5.79, 0.05 | 6.12, 0.16 | 22.4 17.0 18.0 | 59.0 |
| 135 | 7.17, 0.85 | 6.02, 0.11 | 5.58, 0.83 | 21.0 17.7 16.7 | 202 |
| 150 | 7.55, 0.31 | 6.37, 0.39 | 5.52, 0.52 | 21.8 18.7 16.4 | 154 |
| 165 | 7.93, 0.75 | 6.36, 0.61 | 5.79, 0.14 | 22.8 18.8 17.1 | 196 |
| 180 | 7.98, 0.61 | 5.85, 3.10 | 6.02, 0.12 | 22.9 20.8 17.7 | 568 |
| 195 | 8.69, 0.54 | 4.66, 0.60 | 6.42, 0.17 | 24.4 13.7 18.8 | 216 |
| 210 | 10.00, 0.97 | 5.60, 0.29 | 6.50, 0.76 | 27.1 16.5 19.3 | 317 |
| 225 | 7.00, 4.79 | 6.62, 0.96 | 7.47, 1.21 | 26.0 19.7 21.9 | 1194 |
| 240 | 8.15, 1.96 | 4.92, 1.56 | 7.07, 2.10 | 24.0 15.7 21.8 | 1085 |
| 255 | 7.78, 3.81 | 5.44, 0.69 | 4.67, 1.08 | 25.5 16.2 14.2 | 1133 |
| 270 | 6.20, 2.37 | 5.52, 1.55 | 6.03, 1.11 | 20.2 17.3 18.2 | 1152 |
| 285 | 7.94, 1.08 | 4.69, 2.55 | 5.60, 0.69 | 22.9 17.2 16.7 | 1082 |
| 300 | 8.21, 1.33 | 3.18, 1.72 | 6.54, 0.72 | 23.7 11.2 19.3 | 1052 |
| 315 | 9.34, 0.86 | 4.28, 0.43 | 8.59, 2.02 | 25.8 12.3 24.9 | 775 |
| 330 | 12.13, 1.96 | 5.18, 0.53 | 3.80, 3.38 | 31.1 15.3 18.1 | 1656 |
| 345 | 9.67, 10.17 | 5.80, 0.75 | 3.93, 1.13 | 37.2 17.3 11.9 | 2767 |
| 360 | 6.56, 2.61 | 5.47, 1.43 | 5.67, 1.05 | 21.4 17.0 17.2 | 1544 |
| 375 | 10.10, 2.66 | 4.36, 1.41 | 4.25, 1.14 | 28.2 13.8 13.0 | 1607 |
| 390 | 14.66, 11.97 | 5.25, 1.46 | 5.44, 0.52 | 41.7 16.5 16.1 | 3081 |
| 405 | 0.71, 7.53 | 5.28, 0.52 | 6.12, 0.42 | 35.6 15.6 18.1 | 3476 |
| 420 | 4.34, 2.32 | 5.66, 0.48 | 6.80, 0.57 | 15.8 16.8 20.0 | 1317 |
| 435 | 8.82, 2.22 | 6.44, 0.40 | 7.94, 0.74 | 25.6 19.0 22.8 | 1058 |
| 450 | 12.55, 10.07 | 7.36, 0.60 | 9.31, 3.20 | 38.6 21.4 27.3 | 3690 |
| 465 | 5.79, 10.57 | 8.61, 0.89 | 7.46, 4.06 | 37.2 24.3 25.4 | 5145 |
| 480 | 4.37, 6.30 | 10.28, 2.40 | 7.11, 2.25 | 27.7 28.3 22.1 | 4169 |
| 495 | 11.18, 8.00 | 10.99, 5.80 | 10.02, 2.03 | 35.3 32.5 27.6 | 4769 |
| 510 | 1.22, 19.38 | 14.74, 13.17 | 12.90, 5.01 | 52.1 42.9 34.0 | 11293 |
| 525 | -8.13, 10.14 | -6.54, 17.86 | 14.12, 8.96 | 63.5 60.1 38.6 | 17518 |
| 540 | -1.81, 5.50 | -5.65, 4.28 | 6.52, 23.35 | 41.3 65.3 52.6 | 16850 |
| 555 | -5.65, 7.42 | -1.39, 1.47 | -12.80, 23.41 | 58.4 45.7 68.0 | 19727 |
| 570 | -3.55, 1.65 | 1.01, 1.03 | -9.10, 4.25 | 70.4 4.9 77.9 | 13116 |
| 585 | -1.26, 0.92 | 3.21, 1.57 | -4.18, 1.73 | 53.6 10.8 73.9 | 9068 |
| 600 | 0.19, 1.54 | 4.18, 7.02 | -1.42, 1.50 | 15.4 29.7 45.9 | 8937 |
| 615 | -0.58, 1.04 | -2.03, 2.76 | -0.29, 3.04 | 32.9 45.2 26.6 | 10006 |
| 630 | 0.39, 0.46 | -0.03, 1.07 | -2.10, 1.85 | 6.4 18.0 52.5 | 6956 |
| 645 | 1.16, 0.45 | 1.29, 0.91 | -0.96, 0.61 | 1.2 3.7 56.3 | 4351 |
| 660 | 1.26, 0.89 | 1.07, 2.08 | -0.16, 0.39 | 3.6 12.3 32.8 | 4726 |
| 675 | 1.41, 0.35 | 0.69, 0.70 | 0.40, 0.25 | 1.2 4.0 5.5 | 2025 |
| 690 | 1.89, 0.23 | 1.40, 0.32 | 0.83, 0.19 | 2.6 1.1 0.5 | 928 |
| 705 | 2.31, 0.22 | 1.89, 0.24 | 1.17, 0.16 | 4.3 2.7 0.3 | 680 |
| 720 | 2.73, 0.25 | 2.31, 0.23 | 1.46, 0.14 | 6.1 4.4 0.9 | 630 |
| 735 | 3.24, 0.37 | 2.74, 0.27 | 1.71, 0.12 | 8.3 6.2 1.8 | 715 |
| 750 | 4.01, 0.74 | 3.26, 0.40 | 1.93, 0.12 | 11.6 8.5 2.7 | 1058 |
| 765 | 5.09, 2.53 | 4.06, 0.77 | 2.15, 0.12 | 18.0 11.8 3.6 | 2487 |
| 780 | 1.59, 5.17 | 5.34, 2.32 | 2.35, 0.13 | 26.3 18.2 4.5 | 6265 |
| 795 | -0.05, 1.59 | 2.04, 7.56 | 2.56, 0.14 | 19.2 33.1 5.4 | 8827 |
| 810 | 1.04, 0.60 | -1.30, 2.19 | 2.80, 0.16 | 1.9 38.3 6.4 | 5822 |
| 825 | 1.73, 0.44 | 0.02, 0.72 | 3.07, 0.20 | 2.4 17.0 7.5 | 2801 |
| 840 | 2.17, 0.77 | 0.74, 0.35 | 3.40, 0.30 | 4.9 1.5 8.9 | 1889 |
| 855 | 1.56, 1.02 | 1.15, 0.22 | 3.68, 0.47 | 4.5 0.4 10.1 | 2208 |
| 870 | 1.64, 0.33 | 1.42, 0.14 | 4.22, 0.57 | 1.9 0.9 12.2 | 1185 |
| 885 | 1.94, 0.16 | 1.63, 0.11 | 5.16, 1.04 | 2.7 1.5 15.7 | 1203 |
| 900 | 2.14, 0.10 | 1.78, 0.08 | 6.79, 2.70 | 3.5 2.1 22.0 | 2165 |
| 915 | 2.28, 0.08 | 1.90, 0.07 | 5.72, 9.77 | 4.1 2.6 35.7 | 6612 |
| 930 | 2.40, 0.06 | 1.99, 0.06 | -3.38, 5.39 | 4.6 2.9 50.2 | 8757 |
| 945 | 2.49, 0.05 | 2.08, 0.05 | -1.70, 1.62 | 5.0 3.3 49.2 | 5752 |
| 960 | 2.58, 0.04 | 2.15, 0.04 | -0.47, 0.72 | 5.4 3.6 35.5 | 3381 |
| 975 | 2.65, 0.04 | 2.22, 0.03 | 0.23, 0.40 | 5.7 3.9 10.8 | 1490 |
| 990 | 2.71, 0.03 | 2.27, 0.03 | 0.67, 0.26 | 6.0 4.1 1.5 | 724 |
| 1005 | 2.77, 0.03 | 2.32, 0.03 | 0.98, 0.18 | 6.2 4.3 0.2 | 456 |
| 1020 | 2.82, 0.02 | 2.37, 0.02 | 1.20, 0.14 | 6.4 4.5 0.3 | 326 |
| 1035 | 2.87, 0.02 | 2.41, 0.02 | 1.38, 0.10 | 6.6 4.7 0.7 | 251 |
| 1050 | 2.91, 0.02 | 2.45, 0.02 | 1.52, 0.08 | 6.8 4.8 1.1 | 203 |
| 1065 | 2.95, 0.02 | 2.48, 0.02 | 1.63, 0.07 | 7.0 5.0 1.5 | 169 |
| 1080 | 2.98, 0.02 | 2.51, 0.02 | 1.73, 0.06 | 7.1 5.1 1.9 | 145 |
| 1095 | 3.02, 0.02 | 2.54, 0.01 | 1.81, 0.05 | 7.3 5.2 2.2 | 126 |
| 1110 | 3.05, 0.01 | 2.57, 0.01 | 1.88, 0.04 | 7.4 5.4 2.5 | 112 |
| 1125 | 3.08, 0.01 | 2.59, 0.01 | 1.94, 0.04 | 7.5 5.5 2.7 | 100 |

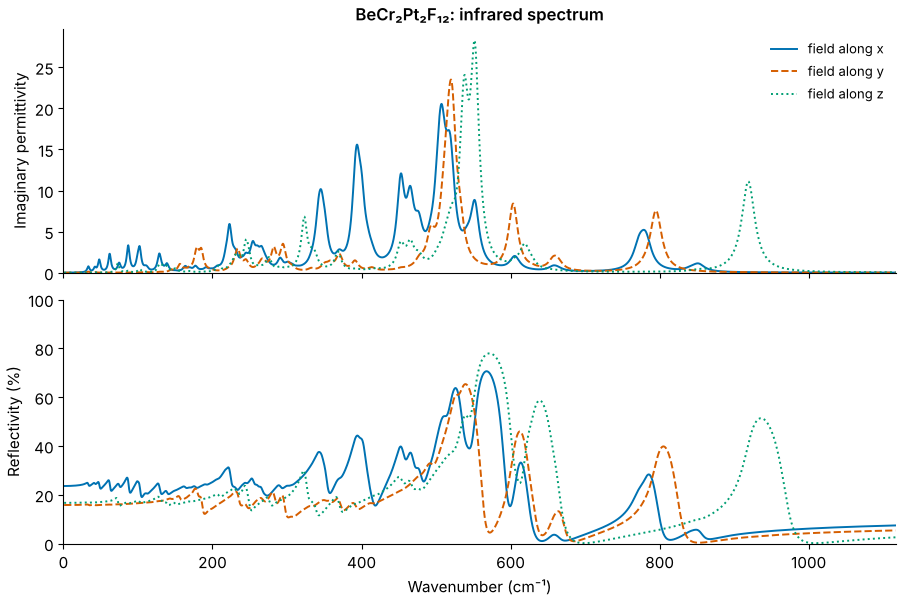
The imaginary permittivity (top) and the reflectivity at normal incidence (bottom) of polymorph S10 of BeCr2Pt2F12, for light polarised along each Cartesian axis. Each line has an assumed width of 3 cm⁻¹ plus 2% of its frequency.

Without damping, the widest bands of negative permittivity are 552–594 cm⁻¹ along x; 795–827 cm⁻¹ along y; 919–971 cm⁻¹ along z.

## Error bars

The whole strength is 7907 ± 1 km/mol per formula unit. Worked out again, it changes by 0.1 with the field's response from the other k-mesh.

The error bars are numerical, and rounded up. They leave out the functional's own error, which is usually the larger, and all effects of temperature.

## Limits

Widths are assumed. Overtones, combinations, free carriers and the shifts that a powder's grains cause are left out.
